# Piezoelectricity, polarisation and second harmonics: Na2Li2TiSiF12, polymorph S40

The nominal charges in Na2Li2TiSiF12 are Na +1, Li +1, Ti +4, Si +4 and F -1.

## Strained cells

The point group m has no inversion centre, so a strain can polarise the crystal. The relaxed cell was strained in each of the six ways, in both senses, with the atoms held at their fractional places. Each cell gave its polarisation as a Berry phase, its stress and its forces, in r²SCAN+rVV10 in our DFT code, on a mesh of 5×4×3 k-points. Shears are engineering strains, and a positive stress is a tension. The phases are along the cell's three vectors, in cycles, and only their changes mean anything. For each cell our DFT code printed the axis, the mesh, and the electronic, ionic and total phases, and returned the stress in GPa, as xx, yy, zz, yz, xz and xy, and the forces in eV/Å:

```
strain xx +1%
b1 5×4×3 -0.51941501 126.49961294 125.98019794
b2 5×4×3 0.07107585 128.94305658 129.01413243
b3 5×4×3 0.00000000 124.00000000 124.00000000
stress 1.9880 0.8283 0.6241 0.0000 0.0507 0.0000
Li1 -0.00315 0.01595 0.00453
Li2 -0.00315 -0.01595 0.00453
Li3 -0.00326 0.01316 0.00648
Li4 -0.00326 -0.01316 0.00648
F1 -0.04733 0.07246 -0.02540
F2 -0.04733 -0.07246 -0.02540
F3 0.04450 -0.00859 -0.04902
F4 -0.04034 0.00360 0.06187
F5 0.04450 0.00859 -0.04902
F6 -0.04034 -0.00360 0.06187
F7 -0.06217 0.00564 -0.05634
F8 -0.12353 0.06269 0.01704
F9 -0.12353 -0.06269 0.01704
F10 0.05711 0.00417 0.06742
F11 0.22089 0.05144 -0.02564
F12 0.22089 -0.05144 -0.02564
F13 0.09636 0.06819 -0.01715
F14 0.09636 -0.06819 -0.01715
F15 0.22120 -0.07255 0.05872
F16 0.22120 0.07255 0.05872
F17 0.08353 -0.06630 0.01648
F18 0.08353 0.06630 0.01648
F19 -0.18410 0.08016 -0.02909
F20 -0.18410 -0.08016 -0.02909
F21 -0.22295 0.05926 0.03296
F22 -0.22295 -0.05926 0.03296
F23 0.05711 -0.00417 0.06742
F24 -0.06217 -0.00564 -0.05634
Na1 -0.00409 0.00047 0.01194
Na2 0.00703 -0.00066 0.00493
Na3 -0.00409 -0.00047 0.01194
Na4 0.00703 0.00066 0.00493
Si1 0.01830 -0.01132 -0.03061
Si2 0.01830 0.01132 -0.03061
Ti1 -0.05805 -0.00601 -0.04935
Ti2 -0.05805 0.00601 -0.04935

strain xx -1%
b1 5×4×3 -0.51719187 126.49961294 125.98242107
b2 5×4×3 0.07072094 128.94305658 129.01377752
b3 5×4×3 0.00000000 124.00000000 124.00000000
stress -2.1006 -0.8870 -0.6501 0.0000 -0.0533 0.0000
Li1 0.00489 -0.01714 -0.00492
Li2 0.00489 0.01714 -0.00492
Li3 0.00207 -0.01380 -0.00662
Li4 0.00207 0.01380 -0.00662
F1 0.04560 -0.07372 0.02658
F2 0.04560 0.07372 0.02658
F3 -0.04518 0.00792 0.04974
F4 0.03959 -0.00375 -0.06298
F5 -0.04518 -0.00792 0.04974
F6 0.03959 0.00375 -0.06298
F7 0.06329 -0.00504 0.05728
F8 0.12718 -0.06638 -0.01825
F9 0.12718 0.06638 -0.01825
F10 -0.05584 -0.00354 -0.06835
F11 -0.23369 -0.05825 0.02760
F12 -0.23369 0.05825 0.02760
F13 -0.09735 -0.06969 0.01868
F14 -0.09735 0.06969 0.01868
F15 -0.23839 0.08121 -0.06475
F16 -0.23839 -0.08121 -0.06475
F17 -0.08472 0.06702 -0.01674
F18 -0.08472 -0.06702 -0.01674
F19 0.19407 -0.08743 0.03105
F20 0.19407 0.08743 0.03105
F21 0.23994 -0.06617 -0.03705
F22 0.23994 0.06617 -0.03705
F23 -0.05584 0.00354 -0.06835
F24 0.06329 0.00504 0.05728
Na1 0.00518 -0.00057 -0.01228
Na2 -0.00881 0.00097 -0.00621
Na3 0.00518 0.00057 -0.01228
Na4 -0.00881 -0.00097 -0.00621
Si1 -0.02305 0.00787 0.03347
Si2 -0.02305 -0.00787 0.03347
Ti1 0.06521 0.00379 0.05357
Ti2 0.06521 -0.00379 0.05357

strain yy +1%
b1 5×4×3 -0.51683566 126.49961294 125.98277729
b2 5×4×3 0.07095779 128.94305658 129.01401437
b3 5×4×3 -0.00000000 124.00000000 124.00000000
stress 0.8298 2.0880 0.4626 0.0000 0.0407 0.0000
Li1 0.01277 0.00477 -0.00682
Li2 0.01277 -0.00477 -0.00682
Li3 -0.01848 0.00512 -0.00863
Li4 -0.01848 -0.00512 -0.00863
F1 -0.09364 0.22564 -0.05070
F2 -0.09364 -0.22564 -0.05070
F3 0.01581 0.00327 -0.04076
F4 -0.00242 0.01877 0.03207
F5 0.01581 -0.00327 -0.04076
F6 -0.00242 -0.01877 0.03207
F7 -0.01459 -0.00712 -0.05790
F8 -0.04588 0.21622 0.02253
F9 -0.04588 -0.21622 0.02253
F10 0.00677 0.02601 0.05167
F11 0.06958 0.11184 -0.02462
F12 0.06958 -0.11184 -0.02462
F13 0.06843 0.23432 -0.02863
F14 0.06843 -0.23432 -0.02863
F15 0.07405 -0.06721 0.03723
F16 0.07405 0.06721 0.03723
F17 0.06792 -0.19227 0.02986
F18 0.06792 0.19227 0.02986
F19 -0.07666 0.08109 -0.02101
F20 -0.07666 -0.08109 -0.02101
F21 -0.06493 0.10904 0.02283
F22 -0.06493 -0.10904 0.02283
F23 0.00677 -0.02601 0.05167
F24 -0.01459 0.00712 -0.05790
Na1 -0.00619 0.00083 -0.00997
Na2 0.00066 0.00313 -0.00886
Na3 -0.00619 -0.00083 -0.00997
Na4 0.00066 -0.00313 -0.00886
Si1 -0.02375 -0.03771 0.02960
Si2 -0.02375 0.03771 0.02960
Ti1 0.03053 0.02778 0.03187
Ti2 0.03053 -0.02778 0.03187

strain yy -1%
b1 5×4×3 -0.51981912 126.49961294 125.97979383
b2 5×4×3 0.07081459 128.94305658 129.01387117
b3 5×4×3 -0.00000000 124.00000000 124.00000000
stress -0.8855 -2.2308 -0.4734 0.0000 -0.0438 0.0000
Li1 -0.01440 -0.00428 0.00766
Li2 -0.01440 0.00428 0.00766
Li3 0.02025 -0.00389 0.00934
Li4 0.02025 0.00389 0.00934
F1 0.10438 -0.24353 0.05539
F2 0.10438 0.24353 0.05539
F3 -0.01559 -0.00478 0.04084
F4 0.00201 -0.01954 -0.03260
F5 -0.01559 0.00478 0.04084
F6 0.00201 0.01954 -0.03260
F7 0.01414 0.00812 0.05799
F8 0.05097 -0.23476 -0.02460
F9 0.05097 0.23476 -0.02460
F10 -0.00586 -0.02671 -0.05168
F11 -0.07102 -0.11656 0.02430
F12 -0.07102 0.11656 0.02430
F13 -0.07599 -0.25184 0.03109
F14 -0.07599 0.25184 0.03109
F15 -0.07475 0.06820 -0.03803
F16 -0.07475 -0.06820 -0.03803
F17 -0.07507 0.20674 -0.03233
F18 -0.07507 -0.20674 -0.03233
F19 0.07912 -0.08161 0.02110
F20 0.07912 0.08161 0.02110
F21 0.06631 -0.11245 -0.02347
F22 0.06631 0.11245 -0.02347
F23 -0.00586 0.02671 -0.05168
F24 0.01414 -0.00812 0.05799
Na1 0.00613 -0.00165 0.01095
Na2 -0.00057 -0.00259 0.00877
Na3 0.00613 0.00165 0.01095
Na4 -0.00057 0.00259 0.00877
Si1 0.02437 0.03380 -0.03012
Si2 0.02437 -0.03380 -0.03012
Ti1 -0.03446 -0.03089 -0.03482
Ti2 -0.03446 0.03089 -0.03482

strain zz +1%
b1 5×4×3 -0.51853983 126.49961294 125.98107312
b2 5×4×3 0.07090792 128.94305658 129.01396450
b3 5×4×3 0.00000000 124.00000000 124.00000000
stress 0.6215 0.4580 2.3620 0.0000 -0.0895 0.0000
Li1 -0.00349 -0.00677 -0.00756
Li2 -0.00349 0.00677 -0.00756
Li3 0.00342 -0.00356 -0.00926
Li4 0.00342 0.00356 -0.00926
F1 -0.01500 0.03652 -0.01284
F2 -0.01500 -0.03652 -0.01284
F3 0.07913 -0.02344 -0.26139
F4 -0.06848 0.01608 0.25106
F5 0.07913 0.02344 -0.26139
F6 -0.06848 -0.01608 0.25106
F7 -0.04402 0.00841 -0.27777
F8 -0.02919 0.05219 0.04614
F9 -0.02919 -0.05219 0.04614
F10 0.04223 0.01068 0.27916
F11 0.05356 0.03213 -0.04783
F12 0.05356 -0.03213 -0.04783
F13 0.02660 0.04709 -0.03531
F14 0.02660 -0.04709 -0.03531
F15 0.04345 -0.01988 0.02089
F16 0.04345 0.01988 0.02089
F17 0.01952 -0.04218 0.02963
F18 0.01952 0.04218 0.02963
F19 -0.04067 0.02638 -0.02715
F20 -0.04067 -0.02638 -0.02715
F21 -0.05218 0.02739 0.04431
F22 -0.05218 -0.02739 0.04431
F23 0.04223 -0.01068 0.27916
F24 -0.04402 -0.00841 -0.27777
Na1 0.00096 -0.00171 0.00049
Na2 -0.00165 -0.00192 -0.00055
Na3 0.00096 0.00171 0.00049
Na4 -0.00165 0.00192 -0.00055
Si1 0.00680 0.02380 0.00170
Si2 0.00680 -0.02380 0.00170
Ti1 -0.02103 -0.03746 0.00607
Ti2 -0.02103 0.03746 0.00607

strain zz -1%
b1 5×4×3 -0.51810110 126.49961294 125.98151185
b2 5×4×3 0.07087067 128.94305658 129.01392725
b3 5×4×3 -0.00000000 124.00000000 124.00000000
stress -0.6530 -0.4783 -2.5681 0.0000 0.0990 0.0000
Li1 0.00389 0.00707 0.00810
Li2 0.00389 -0.00707 0.00810
Li3 -0.00384 0.00422 0.01037
Li4 -0.00384 -0.00422 0.01037
F1 0.01508 -0.03743 0.01140
F2 0.01508 0.03743 0.01140
F3 -0.09017 0.02759 0.28481
F4 0.07848 -0.01713 -0.27541
F5 -0.09017 -0.02759 0.28481
F6 0.07848 0.01713 -0.27541
F7 0.05092 -0.01073 0.30161
F8 0.02774 -0.05528 -0.04781
F9 0.02774 0.05528 -0.04781
F10 -0.04805 -0.01109 -0.30360
F11 -0.05255 -0.03396 0.04899
F12 -0.05255 0.03396 0.04899
F13 -0.02657 -0.04837 0.03553
F14 -0.02657 0.04837 0.03553
F15 -0.04419 0.02088 -0.01948
F16 -0.04419 -0.02088 -0.01948
F17 -0.01762 0.04203 -0.03022
F18 -0.01762 -0.04203 -0.03022
F19 0.03980 -0.02638 0.02783
F20 0.03980 0.02638 0.02783
F21 0.05321 -0.02854 -0.04540
F22 0.05321 0.02854 -0.04540
F23 -0.04805 0.01109 -0.30360
F24 0.05092 0.01073 0.30161
Na1 -0.00121 0.00214 -0.00046
Na2 0.00203 0.00314 0.00030
Na3 -0.00121 -0.00214 -0.00046
Na4 0.00203 -0.00314 0.00030
Si1 -0.00921 -0.02921 -0.00074
Si2 -0.00921 0.02921 -0.00074
Ti1 0.02227 0.03882 -0.00607
Ti2 0.02227 -0.03882 -0.00607

strain yz +2%
b1 5×4×3 -0.51830881 126.49961294 125.98130413
b2 5×4×3 0.07087130 128.94305658 129.01392788
b3 5×4×3 -0.00071869 124.00000000 123.99928131
stress -0.0138 -0.0089 -0.0145 1.0986 0.0014 0.0717
Li1 -0.00726 -0.01894 -0.00460
Li2 0.00730 -0.01792 0.00484
Li3 0.01025 -0.02082 -0.00185
Li4 -0.01043 -0.02002 0.00214
F1 0.04812 -0.10932 0.06674
F2 -0.04430 -0.10529 -0.06635
F3 0.02246 -0.06015 -0.03868
F4 -0.00246 0.04899 0.05413
F5 -0.02300 -0.05839 0.03976
F6 0.00184 0.04878 -0.05445
F7 0.01147 -0.14230 0.02474
F8 -0.01217 0.04838 0.12772
F9 0.01619 0.05450 -0.13325
F10 -0.00341 0.13061 0.03171
F11 -0.01728 -0.05103 0.07468
F12 0.01631 -0.05216 -0.07205
F13 -0.01978 -0.07188 0.13022
F14 0.01469 -0.06664 -0.12809
F15 -0.03393 0.04945 -0.02886
F16 0.03391 0.05037 0.02760
F17 -0.03102 0.05851 -0.07647
F18 0.02933 0.05703 0.07375
F19 0.03126 -0.04372 0.03503
F20 -0.03072 -0.04574 -0.03406
F21 -0.02002 0.04621 0.07131
F22 0.02075 0.04631 -0.07313
F23 0.00398 0.12955 -0.03739
F24 -0.01102 -0.14295 -0.01846
Na1 -0.00919 -0.02615 0.00145
Na2 0.00497 -0.02170 0.00297
Na3 0.00721 -0.02286 -0.00031
Na4 -0.00249 -0.01890 -0.00232
Si1 0.02343 0.07364 0.02185
Si2 -0.02621 0.07476 -0.02070
Ti1 0.05693 0.09677 -0.02127
Ti2 -0.05576 0.10304 0.02121

strain yz -2%
b1 5×4×3 -0.51830881 126.49961294 125.98130413
b2 5×4×3 0.07087131 128.94305658 129.01392789
b3 5×4×3 0.00071870 124.00000000 124.00071870
stress -0.0138 -0.0089 -0.0145 -1.0986 0.0014 -0.0717
Li1 0.00730 0.01792 0.00484
Li2 -0.00726 0.01894 -0.00460
Li3 -0.01043 0.02002 0.00214
Li4 0.01025 0.02082 -0.00185
F1 -0.04430 0.10529 -0.06635
F2 0.04812 0.10932 0.06674
F3 -0.02300 0.05839 0.03976
F4 0.00184 -0.04878 -0.05445
F5 0.02246 0.06015 -0.03868
F6 -0.00246 -0.04899 0.05413
F7 -0.01102 0.14295 -0.01846
F8 0.01619 -0.05450 -0.13325
F9 -0.01217 -0.04838 0.12772
F10 0.00398 -0.12955 -0.03739
F11 0.01631 0.05216 -0.07205
F12 -0.01728 0.05103 0.07468
F13 0.01469 0.06664 -0.12809
F14 -0.01978 0.07188 0.13022
F15 0.03391 -0.05037 0.02760
F16 -0.03393 -0.04945 -0.02886
F17 0.02933 -0.05703 0.07375
F18 -0.03102 -0.05851 -0.07647
F19 -0.03072 0.04574 -0.03406
F20 0.03126 0.04372 0.03503
F21 0.02075 -0.04631 -0.07313
F22 -0.02002 -0.04621 0.07131
F23 -0.00341 -0.13061 0.03171
F24 0.01147 0.14230 0.02474
Na1 0.00721 0.02286 -0.00031
Na2 -0.00249 0.01890 -0.00232
Na3 -0.00919 0.02615 0.00145
Na4 0.00497 0.02170 0.00297
Si1 -0.02621 -0.07476 -0.02070
Si2 0.02343 -0.07364 0.02185
Ti1 -0.05576 -0.10304 0.02121
Ti2 0.05693 -0.09677 -0.02127

strain xz +2%
b1 5×4×3 -0.51950508 126.49961294 125.98010787
b2 5×4×3 0.07046067 128.94305658 129.01351725
b3 5×4×3 0.00000000 124.00000000 124.00000000
stress 0.0756 0.0711 -0.2209 0.0000 1.3760 0.0000
Li1 0.01534 0.00658 -0.00927
Li2 0.01534 -0.00658 -0.00927
Li3 0.01343 0.00009 0.00869
Li4 0.01343 -0.00009 0.00869
F1 -0.02856 0.02424 -0.01834
F2 -0.02856 -0.02424 -0.01834
F3 -0.09031 0.02420 0.16660
F4 0.09945 0.00144 -0.14650
F5 -0.09031 -0.02420 0.16660
F6 0.09945 -0.00144 -0.14650
F7 -0.14111 0.00347 -0.09795
F8 0.03035 -0.01680 -0.08448
F9 0.03035 0.01680 -0.08448
F10 0.15237 0.00073 0.08383
F11 -0.06139 -0.02620 0.14118
F12 -0.06139 0.02620 0.14118
F13 -0.03257 -0.00636 0.06291
F14 -0.03257 0.00636 0.06291
F15 0.09339 -0.02676 0.08105
F16 0.09339 0.02676 0.08105
F17 0.03061 -0.03521 0.04953
F18 0.03061 0.03521 0.04953
F19 -0.06988 0.04022 -0.07776
F20 -0.06988 -0.04022 -0.07776
F21 0.07403 -0.01980 -0.13408
F22 0.07403 0.01980 -0.13408
F23 0.15237 -0.00073 0.08383
F24 -0.14111 -0.00347 -0.09795
Na1 0.01754 -0.00850 0.02860
Na2 0.00857 0.01047 -0.03116
Na3 0.01754 0.00850 0.02860
Na4 0.00857 -0.01047 -0.03116
Si1 -0.04600 -0.00526 0.02648
Si2 -0.04600 0.00526 0.02648
Ti1 -0.06529 0.02373 -0.04947
Ti2 -0.06529 -0.02373 -0.04947

strain xz -2%
b1 5×4×3 -0.51710042 126.49961294 125.98251252
b2 5×4×3 0.07132240 128.94305658 129.01437898
b3 5×4×3 -0.00000000 124.00000000 124.00000000
stress -0.1325 -0.0979 0.1558 0.0000 -1.3788 0.0000
Li1 -0.01487 -0.00579 0.00954
Li2 -0.01487 0.00579 0.00954
Li3 -0.01361 0.00109 -0.00857
Li4 -0.01361 -0.00109 -0.00857
F1 0.02774 -0.02465 0.01792
F2 0.02774 0.02465 0.01792
F3 0.08489 -0.02119 -0.15670
F4 -0.09387 -0.00239 0.13645
F5 0.08489 0.02119 -0.15670
F6 -0.09387 0.00239 0.13645
F7 0.14888 -0.00648 0.10894
F8 -0.03131 0.01358 0.08731
F9 -0.03131 -0.01358 0.08731
F10 -0.15988 -0.00172 -0.09439
F11 0.05866 0.02250 -0.14346
F12 0.05866 -0.02250 -0.14346
F13 0.03163 0.00537 -0.06457
F14 0.03163 -0.00537 -0.06457
F15 -0.09994 0.03020 -0.08105
F16 -0.09994 -0.03020 -0.08105
F17 -0.02759 0.03504 -0.04602
F18 -0.02759 -0.03504 -0.04602
F19 0.06911 -0.04065 0.07516
F20 0.06911 0.04065 0.07516
F21 -0.06545 0.01570 0.13408
F22 -0.06545 -0.01570 0.13408
F23 -0.15988 0.00172 -0.09439
F24 0.14888 0.00648 0.10894
Na1 -0.02150 0.00983 -0.02968
Na2 -0.00504 -0.00835 0.03014
Na3 -0.02150 -0.00983 -0.02968
Na4 -0.00504 0.00835 0.03014
Si1 0.04143 -0.00084 -0.02517
Si2 0.04143 0.00084 -0.02517
Ti1 0.07071 -0.02400 0.04985
Ti2 0.07071 0.02400 0.04985

strain xy +2%
b1 5×4×3 -0.51832225 126.49961294 125.98129069
b2 5×4×3 0.07089737 128.94305658 129.01395395
b3 5×4×3 0.00023930 124.00000000 124.00023930
stress -0.0684 -0.0704 -0.0113 0.0718 -0.0022 1.7749
Li1 0.05502 0.05253 -0.02636
Li2 -0.05592 0.05515 0.02745
Li3 0.06026 -0.06536 0.02711
Li4 -0.05783 -0.06262 -0.02568
F1 0.12859 -0.22447 0.06603
F2 -0.12112 -0.20524 -0.06088
F3 -0.00635 0.01684 0.03157
F4 0.01118 -0.01030 0.00072
F5 0.00657 0.01724 -0.03106
F6 -0.01238 -0.00787 -0.00178
F7 -0.00070 -0.02734 0.02257
F8 0.15153 -0.12074 -0.01086
F9 -0.13987 -0.10484 0.00988
F10 0.02222 0.03244 -0.00335
F11 0.12737 0.15817 -0.00883
F12 -0.14518 0.17146 0.01216
F13 0.16184 0.16875 -0.03247
F14 -0.17217 0.18788 0.03514
F15 -0.18779 0.09377 -0.06725
F16 0.17342 0.08986 0.05986
F17 -0.12083 0.13674 -0.03086
F18 0.11188 0.12480 0.02916
F19 0.15977 -0.15352 0.02218
F20 -0.14010 -0.13788 -0.01881
F21 0.15390 -0.14019 -0.03997
F22 -0.14034 -0.13364 0.03426
F23 -0.02213 0.03499 0.00283
F24 0.00072 -0.02690 -0.02192
Na1 -0.00652 -0.02659 -0.01212
Na2 -0.01526 0.01736 0.00808
Na3 0.01004 -0.02913 0.01275
Na4 0.01369 0.01384 -0.00770
Si1 -0.04767 -0.09842 0.07217
Si2 0.04752 -0.09573 -0.07328
Ti1 0.03966 0.15103 0.12136
Ti2 -0.04312 0.14791 -0.12257

strain xy -2%
b1 5×4×3 -0.51832225 126.49961294 125.98129069
b2 5×4×3 0.07089737 128.94305658 129.01395395
b3 5×4×3 -0.00023930 124.00000000 123.99976070
stress -0.0684 -0.0704 -0.0113 -0.0718 -0.0022 -1.7749
Li1 -0.05592 -0.05515 0.02745
Li2 0.05502 -0.05253 -0.02636
Li3 -0.05783 0.06262 -0.02568
Li4 0.06026 0.06536 0.02711
F1 -0.12112 0.20524 -0.06088
F2 0.12859 0.22447 0.06603
F3 0.00657 -0.01724 -0.03106
F4 -0.01238 0.00787 -0.00178
F5 -0.00635 -0.01684 0.03157
F6 0.01118 0.01030 0.00072
F7 0.00072 0.02690 -0.02191
F8 -0.13987 0.10484 0.00988
F9 0.15153 0.12074 -0.01086
F10 -0.02213 -0.03499 0.00283
F11 -0.14518 -0.17146 0.01216
F12 0.12737 -0.15817 -0.00883
F13 -0.17217 -0.18788 0.03514
F14 0.16185 -0.16875 -0.03247
F15 0.17342 -0.08986 0.05986
F16 -0.18779 -0.09377 -0.06725
F17 0.11188 -0.12480 0.02916
F18 -0.12083 -0.13674 -0.03086
F19 -0.14010 0.13788 -0.01881
F20 0.15977 0.15352 0.02218
F21 -0.14034 0.13364 0.03426
F22 0.15390 0.14019 -0.03997
F23 0.02222 -0.03244 -0.00334
F24 -0.00070 0.02734 0.02257
Na1 0.01004 0.02913 0.01275
Na2 0.01369 -0.01384 -0.00770
Na3 -0.00652 0.02659 -0.01212
Na4 -0.01526 -0.01736 0.00808
Si1 0.04752 0.09573 -0.07328
Si2 -0.04767 0.09842 0.07217
Ti1 -0.04312 -0.14791 -0.12257
Ti2 0.03966 -0.15103 0.12136
```

A change of one cycle is a polarisation of one electron's charge times that vector over the volume. For the strain yy the phases change by 0.00298, 0.00014, 0.00000 over 2%. Multiplying by the unstrained vectors, dividing by 389.70 Å³ and by the strain, and taking 1 e/Å² as 16.022 C/m² gives -0.031, 0.000, -0.002 C/m² along x, y and z. Here and below a 3×6 matrix has the polarisation along x, y and z as rows and the strains xx, yy, zz, yz, xz and xy as columns. With the atoms held, and averaged over the symmetry, the piezoelectric tensor e in C/m² is:

```
 0.023  -0.031   0.005   0.000   0.013   0.000
 0.000   0.000   0.000   0.016   0.000  -0.005
-0.005  -0.002  -0.001   0.000   0.006   0.000
```

Real atoms don't stay put. The strain's forces on them, Λ, shift them by Φ⁻¹Λ, where Φ is the force constants, and the Born charges turn those shifts into a polarisation. The shifts, in Å for a strain of 1, are the following for one atom of each site, along x, y and z:

| Site | xx | yy | zz | yz | xz | xy |
| --- | --- | --- | --- | --- | --- | --- |
| Li1 | 0.24 0.60 0.24 | 1.03 0.62 -0.22 | -0.12 -0.26 -0.26 | -0.43 0.02 -0.45 | 0.18 -0.21 0.08 | 0.69 0.72 -0.16 |
| Li3 | -0.52 0.64 0.42 | -1.03 0.52 -0.57 | 0.18 -0.17 -0.86 | 0.28 -0.11 -0.18 | 0.07 0.06 0.00 | 0.63 -0.76 0.17 |
| F1 | 0.45 0.13 -0.24 | 0.70 1.99 -0.13 | 0.52 0.44 -0.29 | -0.52 -0.42 0.37 | -0.02 0.21 0.47 | 0.38 -0.19 0.24 |
| F3 | 1.30 -0.38 0.04 | 0.65 0.35 0.29 | 1.05 -0.17 -1.16 | 0.01 -0.21 0.25 | -0.40 0.23 0.57 | -0.30 0.68 0.02 |
| F4 | 0.11 -0.02 -0.06 | 0.31 0.79 -0.07 | -0.77 0.47 1.24 | 0.01 0.33 0.51 | 0.54 -0.06 -0.21 | -0.06 0.19 0.06 |
| F7 | -1.10 0.37 -0.03 | -0.42 -0.30 0.21 | -0.45 -0.08 -1.20 | 0.03 -0.50 -0.05 | -0.46 0.23 -0.48 | 0.24 -0.43 0.07 |
| F8 | -0.87 0.35 0.09 | -0.04 1.30 0.12 | 0.34 -0.26 0.65 | 0.18 0.31 0.52 | 0.06 0.08 -0.60 | 0.71 -0.51 -0.01 |
| F10 | -0.09 -0.01 -0.15 | -0.39 0.49 0.04 | 0.28 0.47 1.54 | -0.01 0.53 0.19 | 0.37 0.09 0.12 | 0.04 -0.05 -0.10 |
| F11 | 0.75 0.06 -0.17 | -0.25 0.20 0.00 | 0.13 -0.84 -0.43 | 0.11 -0.33 0.15 | -0.12 0.06 0.85 | 0.49 0.36 0.21 |
| F13 | -0.07 -0.12 -0.36 | -0.80 1.68 0.20 | -0.50 0.50 -0.24 | 0.22 -0.22 0.63 | -0.25 -0.07 -0.02 | 0.48 0.15 -0.15 |
| F15 | 1.93 0.38 0.27 | 0.77 -0.46 0.50 | 0.03 0.04 0.62 | 0.45 0.81 -0.21 | 0.33 0.15 0.60 | -0.58 0.45 -0.05 |
| F17 | 0.53 -0.43 0.16 | 0.06 -1.05 0.16 | -0.34 0.22 0.63 | -0.04 0.38 -0.35 | -0.03 -0.12 0.61 | -0.73 0.50 -0.16 |
| F19 | -0.75 0.01 -0.31 | 0.21 0.00 -0.10 | -0.21 -0.90 -0.82 | 0.18 -0.29 -0.25 | -0.23 -0.12 -0.91 | 0.48 -0.30 -0.13 |
| F21 | -1.75 -0.32 0.00 | -0.76 0.33 0.31 | -0.07 0.02 0.68 | 0.16 0.43 0.38 | 0.04 -0.14 -0.90 | 0.41 -0.56 -0.06 |
| Na1 | -0.22 -0.53 0.29 | 0.11 0.45 -0.66 | 0.27 0.21 -0.03 | -0.15 -0.71 -0.05 | 0.13 -0.46 0.44 | -0.07 -0.74 0.06 |
| Na2 | 0.10 -0.53 0.14 | -0.18 0.49 -0.50 | -0.31 0.13 -0.10 | 0.13 -0.28 0.13 | -0.02 0.20 -0.59 | -0.11 0.45 -0.10 |
| Si1 | -0.47 -0.13 -0.16 | -0.52 0.25 0.20 | -0.04 0.36 0.08 | 0.03 0.11 0.14 | -0.10 -0.03 -0.15 | -0.06 -0.23 -0.08 |
| Ti1 | 0.44 0.06 -0.17 | 0.55 -0.56 0.22 | 0.01 -0.30 -0.06 | 0.27 0.15 -0.36 | -0.08 0.12 0.12 | -0.01 0.28 -0.05 |

They add this to e, in C/m²:

```
-0.090   0.033  -0.013   0.000  -0.022   0.000
 0.000   0.000   0.000  -0.050   0.000  -0.030
 0.048  -0.116  -0.204   0.000  -0.025   0.000
```

So the whole tensor is:

```
-0.067   0.002  -0.008   0.000  -0.009   0.000
 0.000   0.000   0.000  -0.034   0.000  -0.035
 0.042  -0.118  -0.205   0.000  -0.019   0.000
```

Its largest entry has a size of 0.20 ± 0.01 C/m². None of the tests changes it in these digits. With the field's response in HSE06 instead it is 0.21 C/m², which the error bar leaves out.

The same shifts lower the elastic constants by ΛᵀΦ⁻¹Λ/V, from a mean of 222.3 GPa for C₁₁, C₂₂ and C₃₃ with the atoms held to 91.4. At zero field, in GPa, they are:

```
 84.6   35.3   30.2    0.0    1.2    0.0
 35.3   88.4   26.4    0.0    0.5    0.0
 30.2   26.4  101.0    0.0    0.7    0.0
  0.0    0.0    0.0   27.8    0.0   -0.5
  1.2    0.5    0.7    0.0   30.1    0.0
  0.0    0.0    0.0   -0.5    0.0   33.9
```

The response to a stress is d = e C⁻¹, in pC/N:

```
-0.98   0.38   0.11   0.00  -0.27   0.00
 0.00   0.00   0.00  -1.25   0.00  -1.05
 1.89  -1.42  -2.22   0.00  -0.63   0.00
```

Over all directions, the largest longitudinal coefficient, the charge on two faces for a force across them, is 2.2 ± 0.1 pC/N, along (-0.05, -0.01, -1.00). Worked out again, it changes by 0.01 with every frequency raised by 0.07%, as the tests moved the first frozen mode, with its noise added in quadrature. With the field's response in HSE06 instead it is 2.2 pC/N, which the error bar leaves out. The strained cells' mesh, cutoff and step weren't tested, and aren't in these error bars. In Kelvin's form, which doubles the shear constants, the lowest eigenvalue of the elastic constants is 50.6 GPa.

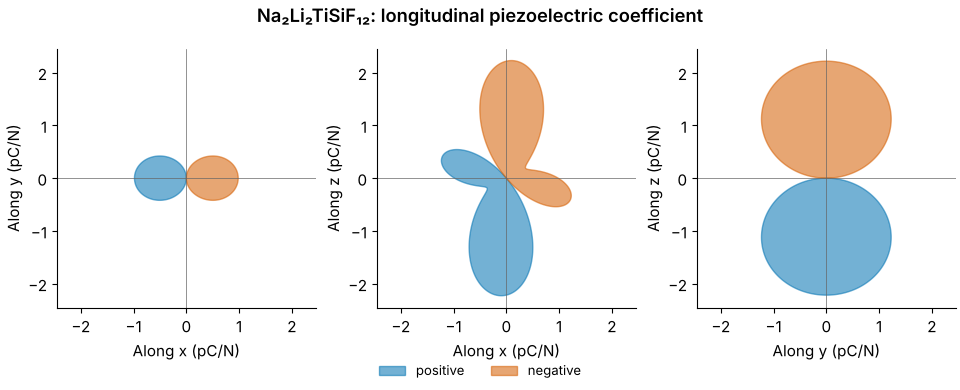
The longitudinal piezoelectric coefficient of polymorph S40 of Na2Li2TiSiF12 in the three Cartesian planes. The distance from the centre is its size along that direction, and the colour its sign. A plane that looks empty has almost none.

## Polarisation

The point group m is polar. A polarisation has a meaning only against a non-polar reference, and the nearest centrosymmetric arrangement that was found in this cell needs an atom to move by 0.71 Å, so none is given.

## Second harmonics

Third-order perturbation theory in r²SCAN gives the electrons' static second-order susceptibility, half of which is the second-harmonic tensor. In pm/V, with the harmonic's polarisation as rows and the pump's pairs xx, yy, zz, yz, xz and xy as columns, it returned the susceptibility:

```
-0.2957   0.1945   0.0556   0.0000  -0.2619   0.0000
 0.0000   0.0000   0.0000   0.0126   0.0000   0.1945
-0.2619   0.0126  -0.1273   0.0000   0.0556   0.0000
```

Halved and averaged over the symmetry, that is:

```
-0.148   0.097   0.028   0.000  -0.131   0.000
 0.000   0.000   0.000   0.006   0.000   0.097
-0.131   0.006  -0.064   0.000   0.028   0.000
```

The largest static second-harmonic coefficient is d₁₁ = -0.148 ± 0.006 pm/V, and the root mean square for a powder is 0.123. That error bar is the program's own bound. These are the limits at long wavelength. The indices' dispersion, which decides whether the phases can be matched, isn't included.

The error bars are numerical, and rounded up. They leave out the functional's own error, which is usually the larger, and all effects of temperature.

```
Our DFT code, r²SCAN+rVV10, the stress and forces of a strained cell: 36 atoms (Pc at rest), 5×4×3 k-points, 500 eV, 10 s (median of 12 runs) on one NVIDIA H100 GPU
```

## Limits

All values are at 0 K, for a single domain.
